# Bound pairs of defects: Na3Hg2HN6O19, polymorph F1

The nominal charges in Na3Hg2HN6O19 are Na +1, Hg +2, H +1, N +5 and O -2.

Defects of opposite charge attract, and two antisites that undo each other can sit side by side. So the cheapest neutral exchanges or pairs of vacancies were put in one cell and relaxed, the first on its chosen site and the second on the nearest site of its kind. A vacancy near its own interstitial wasn't tried. Such a pair may heal, but where it doesn't it can be much cheaper than the two apart. Such a cell is neutral, but its dipole still meets its images. That is taken away as for two point charges, of the size that the two have when apart, in the static permittivity, and half of it joins the error bar, taken at their nominal charges if those are larger.

The supercell of 124 atoms, the settings of VASP's r²SCAN+rVV10, the formation energy and the crystal's chemical potentials are those of the native point defects. There the perfect cell's energy was −1182.8852 eV, and HSE06's band edges gave E_v = −1.424 eV and a gap of 4.39 eV.

## The Hg-on-Na antisite with the Na-on-Hg antisite

The two sites are 4.45 Å apart in the perfect crystal. VASP printed this energy after each step of the relaxation, in eV, and then these last iterations.

```
   1 F= -.11817464E+04 E0= -.11817464E+04  d E =-.595196E-14
   1 F= -.11807657E+04 E0= -.11807657E+04  d E =-.118077E+04
   2 F= -.11820601E+04 E0= -.11820601E+04  d E =-.118206E+04
   3 F= -.11820364E+04 E0= -.11820364E+04  d E =-.118204E+04
   4 F= -.11823188E+04 E0= -.11823188E+04  d E =-.118232E+04
   5 F= -.11813192E+04 E0= -.11813192E+04  d E =-.118132E+04
   6 F= -.11823949E+04 E0= -.11823949E+04  d E =-.118239E+04
   7 F= -.11822845E+04 E0= -.11822845E+04  d E =-.118228E+04
   8 F= -.11824093E+04 E0= -.11824093E+04  d E =-.118241E+04
   9 F= -.11823102E+04 E0= -.11823102E+04  d E =-.118231E+04
  10 F= -.11823666E+04 E0= -.11823666E+04  d E =-.118237E+04
  11 F= -.11824725E+04 E0= -.11824725E+04  d E =-.118247E+04
  12 F= -.11823350E+04 E0= -.11823350E+04  d E =-.118234E+04
  13 F= -.11825060E+04 E0= -.11825060E+04  d E =-.118251E+04
  14 F= -.11824313E+04 E0= -.11824313E+04  d E =-.118243E+04
  15 F= -.11825227E+04 E0= -.11825227E+04  d E =-.118252E+04
  16 F= -.11824837E+04 E0= -.11824837E+04  d E =-.118248E+04
  17 F= -.11825289E+04 E0= -.11825289E+04  d E =-.118253E+04
  18 F= -.11825070E+04 E0= -.11825070E+04  d E =-.118251E+04
  19 F= -.11825358E+04 E0= -.11825358E+04  d E =-.118254E+04
  20 F= -.11825153E+04 E0= -.11825153E+04  d E =-.118252E+04
  21 F= -.11825322E+04 E0= -.11825322E+04  d E =-.118253E+04
  22 F= -.11825247E+04 E0= -.11825247E+04  d E =-.118252E+04
  23 F= -.11825135E+04 E0= -.11825135E+04  d E =-.118251E+04
  24 F= -.11824601E+04 E0= -.11824601E+04  d E =-.118246E+04
  25 F= -.11825288E+04 E0= -.11825288E+04  d E =-.118253E+04
  26 F= -.11825101E+04 E0= -.11825101E+04  d E =-.118251E+04
   1 F= -.11825101E+04 E0= -.11825101E+04  d E =-.721817E-12
   1 F= -.11825359E+04 E0= -.11825359E+04  d E =-.771033E-14

       N       E                     dE             d eps       ncg     rms          rms(c)
...
DAV:   5    -0.118254164142E+04    0.88622E-02   -0.34883E-01   952   0.139E+00    0.644E-01
DAV:   6    -0.118253819574E+04    0.34457E-02   -0.50265E-02   880   0.578E-01    0.466E-01
DAV:   7    -0.118253840339E+04   -0.20765E-03   -0.26047E-02  1016   0.511E-01    0.327E-01
DAV:   8    -0.118253588856E+04    0.25148E-02   -0.11059E-02  1064   0.329E-01    0.115E-01
DAV:   9    -0.118253593797E+04   -0.49417E-04   -0.62171E-03  1008   0.190E-01    0.103E-01
DAV:  10    -0.118253585642E+04    0.81557E-04   -0.69826E-04   520   0.769E-02
   1 F= -.11825359E+04 E0= -.11825359E+04  d E =-.771033E-14

  free  energy   TOTEN  =     -1182.53585642 eV
  energy  without entropy=    -1182.53585642  energy(sigma->0) =    -1182.53585642
```

With the other k-point the same atoms gave this.

```
   1 F= -.11825736E+04 E0= -.11825736E+04  d E =-.285858E-12
```

Among the native defects, the two relaxed states gave these values.

| State | E_defect − E_perfect (eV) | Far atoms' constant (V) | E_corr (eV) | E_f against the pure elements, at E_F = 0 (eV) |
|---|---|---|---|---|
| Hg-on-Na antisite at +1 | −43.172 | −0.021 | 0.282 | 1.47 |
| Na-on-Hg antisite at −1 | 43.481 | 0.020 | 0.281 | −0.59 |

The pair's cell lies −1182.5359 − (−1182.8852) = 0.349 eV from the perfect one, and its largest force ended at 0.209 eV/Å. The relaxation and the second sampling of k took 41 min of wall time on 16 CPU cores. Far apart the two are cheapest at charges +1 and −1, where they cost (−43.172) + (0.282) + (43.481) + (0.281) = 0.871 eV, counting each one's difference and its correction. Two such point charges attract by 0.536 eV among their images and by 0.488 eV alone, so +0.048 eV is added to the pair's cell. Their binding energy is 0.871 − (0.397) = 0.47 ± 0.10 eV, where a positive value means that they attract. The error bar covers the k-points, the corrections and the three relaxations, and leaves out strain between images and the functional. An exchange adds and removes nothing, so the pair costs 0.40 eV under any conditions.

## The H-on-Na antisite with the Na-on-H antisite

The two sites are 5.24 Å apart in the perfect crystal. VASP printed this energy after each step of the relaxation, in eV, and then these last iterations.

```
   1 F= -.11430672E+04 E0= -.11430643E+04  d E =-.579521E-02
   1 F= -.11541614E+04 E0= -.11541614E+04  d E =-.115416E+04
   2 F= -.11601671E+04 E0= -.11601671E+04  d E =-.116017E+04
   3 F= -.11655529E+04 E0= -.11655529E+04  d E =-.116555E+04
   4 F= -.11697039E+04 E0= -.11697039E+04  d E =-.116970E+04
   5 F= -.11730429E+04 E0= -.11730429E+04  d E =-.117304E+04
   6 F= -.11746698E+04 E0= -.11746698E+04  d E =-.117467E+04
   7 F= -.11765234E+04 E0= -.11765234E+04  d E =-.117652E+04
   8 F= -.11780234E+04 E0= -.11780234E+04  d E =-.117802E+04
   9 F= -.11780063E+04 E0= -.11780063E+04  d E =-.117801E+04
  10 F= -.11774955E+04 E0= -.11774955E+04  d E =-.117750E+04
  11 F= -.11788437E+04 E0= -.11788437E+04  d E =-.117884E+04
  12 F= -.11788550E+04 E0= -.11788550E+04  d E =-.117885E+04
  13 F= -.11794312E+04 E0= -.11794312E+04  d E =-.117943E+04
  14 F= -.11782057E+04 E0= -.11782057E+04  d E =-.117821E+04
  15 F= -.11800363E+04 E0= -.11800363E+04  d E =-.118004E+04
  16 F= -.11792063E+04 E0= -.11792063E+04  d E =-.117921E+04
  17 F= -.11803550E+04 E0= -.11803550E+04  d E =-.118035E+04
  18 F= -.11806378E+04 E0= -.11806378E+04  d E =-.118064E+04
  19 F= -.11804766E+04 E0= -.11804766E+04  d E =-.118048E+04
  20 F= -.11807997E+04 E0= -.11807997E+04  d E =-.118080E+04
  21 F= -.11802166E+04 E0= -.11802166E+04  d E =-.118022E+04
  22 F= -.11809040E+04 E0= -.11809040E+04  d E =-.118090E+04
  23 F= -.11805134E+04 E0= -.11805134E+04  d E =-.118051E+04
  24 F= -.11809489E+04 E0= -.11809489E+04  d E =-.118095E+04
  25 F= -.11805866E+04 E0= -.11805866E+04  d E =-.118059E+04
  26 F= -.11810550E+04 E0= -.11810550E+04  d E =-.118105E+04
  27 F= -.11808447E+04 E0= -.11808447E+04  d E =-.118084E+04
  28 F= -.11810995E+04 E0= -.11810995E+04  d E =-.118110E+04
  29 F= -.11810045E+04 E0= -.11810045E+04  d E =-.118100E+04
  30 F= -.11811383E+04 E0= -.11811383E+04  d E =-.118114E+04
  31 F= -.11809999E+04 E0= -.11809999E+04  d E =-.118100E+04
  32 F= -.11811661E+04 E0= -.11811661E+04  d E =-.118117E+04
  33 F= -.11811514E+04 E0= -.11811514E+04  d E =-.118115E+04
  34 F= -.11811131E+04 E0= -.11811131E+04  d E =-.118111E+04
  35 F= -.11811844E+04 E0= -.11811844E+04  d E =-.118118E+04
  36 F= -.11811270E+04 E0= -.11811270E+04  d E =-.118113E+04
  37 F= -.11811998E+04 E0= -.11811998E+04  d E =-.118120E+04
  38 F= -.11811784E+04 E0= -.11811784E+04  d E =-.118118E+04
  39 F= -.11812063E+04 E0= -.11812063E+04  d E =-.118121E+04
  40 F= -.11812077E+04 E0= -.11812077E+04  d E =-.118121E+04
  41 F= -.11812034E+04 E0= -.11812034E+04  d E =-.118120E+04
  42 F= -.11811721E+04 E0= -.11811721E+04  d E =-.118117E+04
  43 F= -.11812134E+04 E0= -.11812134E+04  d E =-.118121E+04
  44 F= -.11811790E+04 E0= -.11811790E+04  d E =-.118118E+04
  45 F= -.11812085E+04 E0= -.11812085E+04  d E =-.118121E+04
  46 F= -.11811929E+04 E0= -.11811929E+04  d E =-.118119E+04
  47 F= -.11811762E+04 E0= -.11811762E+04  d E =-.118118E+04
   1 F= -.11811770E+04 E0= -.11811770E+04  d E =-.920658E-16
   1 F= -.11812148E+04 E0= -.11812148E+04  d E =-.832388E-12

       N       E                     dE             d eps       ncg     rms          rms(c)
DAV:   1    -0.118121475539E+04   -0.11812E+04   -0.49693E-04   440   0.382E-02    0.185E-02
DAV:   2    -0.118121477343E+04   -0.18040E-04   -0.13064E-04   440   0.262E-02    0.154E-02
DAV:   3    -0.118121477822E+04   -0.47915E-05   -0.48752E-05   440   0.159E-02
   1 F= -.11812148E+04 E0= -.11812148E+04  d E =-.832388E-12

  free  energy   TOTEN  =     -1181.21477822 eV
  energy  without entropy=    -1181.21477822  energy(sigma->0) =    -1181.21477822
```

With the other k-point the same atoms gave this.

```
   1 F= -.11812510E+04 E0= -.11812510E+04  d E =-.894670E-16
```

Among the native defects, the two relaxed states gave these values.

| State | E_defect − E_perfect (eV) | Far atoms' constant (V) | E_corr (eV) | E_f against the pure elements, at E_F = 0 (eV) |
|---|---|---|---|---|
| H-on-Na antisite at 0 | 3.142 | 0.000 | 0.000 | 3.27 |
| Na-on-H antisite at 0 | −1.405 | 0.000 | 0.000 | −1.54 |

The pair's cell lies −1181.2148 − (−1182.8852) = 1.670 eV from the perfect one, and its largest force ended at 0.203 eV/Å. The relaxation and the second sampling of k took 129 min of wall time on 16 CPU cores. Far apart the two are cheapest at charges 0 and 0, where they cost (3.142) + (0.000) + (−1.405) + (0.000) = 1.737 eV, counting each one's difference and its correction. Their binding energy is 1.737 − (1.670) = 0.07 ± 0.03 eV, where a positive value means that they attract. The error bar covers the k-points, the corrections and the three relaxations, and leaves out strain between images and the functional. An exchange adds and removes nothing, so the pair costs 1.67 eV under any conditions.

## The H-on-Hg antisite with the Hg-on-H antisite

VASP printed this energy after each step of the relaxation, in eV.

```
   1 F= -.10900181E+04 E0= -.10900181E+04  d E =-.162861E-32
   1 F= -.11463044E+04 E0= -.11463044E+04  d E =-.114630E+04
   2 F= -.11542006E+04 E0= -.11542006E+04  d E =-.115420E+04
   3 F= -.11628952E+04 E0= -.11628952E+04  d E =-.116290E+04
   4 F= -.11675262E+04 E0= -.11675262E+04  d E =-.116753E+04
   5 F= -.11709263E+04 E0= -.11709263E+04  d E =-.117093E+04
   6 F= -.11745256E+04 E0= -.11745256E+04  d E =-.117453E+04
   7 F= -.11762260E+04 E0= -.11762260E+04  d E =-.117623E+04
   8 F= -.11775982E+04 E0= -.11775982E+04  d E =-.117760E+04
   9 F= -.11780045E+04 E0= -.11780045E+04  d E =-.117800E+04
  10 F= -.11777590E+04 E0= -.11777590E+04  d E =-.117776E+04
  11 F= -.11787659E+04 E0= -.11787659E+04  d E =-.117877E+04
  12 F= -.11784445E+04 E0= -.11784445E+04  d E =-.117844E+04
  13 F= -.11790482E+04 E0= -.11790482E+04  d E =-.117905E+04
  14 F= -.11788132E+04 E0= -.11788132E+04  d E =-.117881E+04
  15 F= -.11792869E+04 E0= -.11792869E+04  d E =-.117929E+04
  16 F= -.11793111E+04 E0= -.11793111E+04  d E =-.117931E+04
  17 F= -.11787112E+04 E0= -.11787112E+04  d E =-.117871E+04
  18 F= -.11795014E+04 E0= -.11795014E+04  d E =-.117950E+04
  19 F= -.11783548E+04 E0= -.11783548E+04  d E =-.117835E+04
  20 F= -.11796984E+04 E0= -.11796984E+04  d E =-.117970E+04
  21 F= -.11796353E+04 E0= -.11796353E+04  d E =-.117964E+04
  22 F= -.11798619E+04 E0= -.11798619E+04  d E =-.117986E+04
  23 F= -.11800382E+04 E0= -.11800382E+04  d E =-.118004E+04
  24 F= -.11798524E+04 E0= -.11798524E+04  d E =-.117985E+04
  25 F= -.11801802E+04 E0= -.11801802E+04  d E =-.118018E+04
  26 F= -.11803474E+04 E0= -.11803474E+04  d E =-.118035E+04
  27 F= -.11802537E+04 E0= -.11802537E+04  d E =-.118025E+04
  28 F= -.11805432E+04 E0= -.11805432E+04  d E =-.118054E+04
  29 F= -.11807472E+04 E0= -.11807472E+04  d E =-.118075E+04
  30 F= -.11805891E+04 E0= -.11805891E+04  d E =-.118059E+04
  31 F= -.11809322E+04 E0= -.11809322E+04  d E =-.118093E+04
  32 F= -.11811691E+04 E0= -.11811691E+04  d E =-.118117E+04
  33 F= -.11806406E+04 E0= -.11806406E+04  d E =-.118064E+04
  34 F= -.11813636E+04 E0= -.11813636E+04  d E =-.118136E+04
  35 F= -.11815664E+04 E0= -.11815664E+04  d E =-.118157E+04
  36 F= -.11815298E+04 E0= -.11815298E+04  d E =-.118153E+04
  37 F= -.11817317E+04 E0= -.11817317E+04  d E =-.118173E+04
  38 F= -.11817843E+04 E0= -.11817843E+04  d E =-.118178E+04
  39 F= -.11814505E+04 E0= -.11814505E+04  d E =-.118145E+04
  40 F= -.11818578E+04 E0= -.11818578E+04  d E =-.118186E+04
  41 F= -.11809527E+04 E0= -.11809527E+04  d E =-.118095E+04
  42 F= -.11820033E+04 E0= -.11820033E+04  d E =-.118200E+04
  43 F= -.11816889E+04 E0= -.11816889E+04  d E =-.118169E+04
  44 F= -.11819129E+04 E0= -.11819129E+04  d E =-.118191E+04
  45 F= -.11820704E+04 E0= -.11820704E+04  d E =-.118207E+04
  46 F= -.11821346E+04 E0= -.11821346E+04  d E =-.118213E+04
  47 F= -.11818696E+04 E0= -.11818696E+04  d E =-.118187E+04
  48 F= -.11821491E+04 E0= -.11821491E+04  d E =-.118215E+04
  49 F= -.11820943E+04 E0= -.11820943E+04  d E =-.118209E+04
  50 F= -.11821688E+04 E0= -.11821688E+04  d E =-.118217E+04
  51 F= -.11821802E+04 E0= -.11821802E+04  d E =-.118218E+04
  52 F= -.11821310E+04 E0= -.11821310E+04  d E =-.118213E+04
  53 F= -.11821929E+04 E0= -.11821929E+04  d E =-.118219E+04
  54 F= -.11821863E+04 E0= -.11821863E+04  d E =-.118219E+04
  55 F= -.11821491E+04 E0= -.11821491E+04  d E =-.118215E+04
  56 F= -.11822072E+04 E0= -.11822072E+04  d E =-.118221E+04
  57 F= -.11822041E+04 E0= -.11822041E+04  d E =-.118220E+04
  58 F= -.11821672E+04 E0= -.11821672E+04  d E =-.118217E+04
  59 F= -.11822240E+04 E0= -.11822240E+04  d E =-.118222E+04
   1 F= -.11822248E+04 E0= -.11822248E+04  d E =-.316344E-12
```

The relaxation and the second sampling of k took 123 min of wall time on 16 CPU cores.

In the relaxation one of the two exchanged atoms went most of the way back to its own site, so this pair isn't stable on these sites, and has no binding energy.

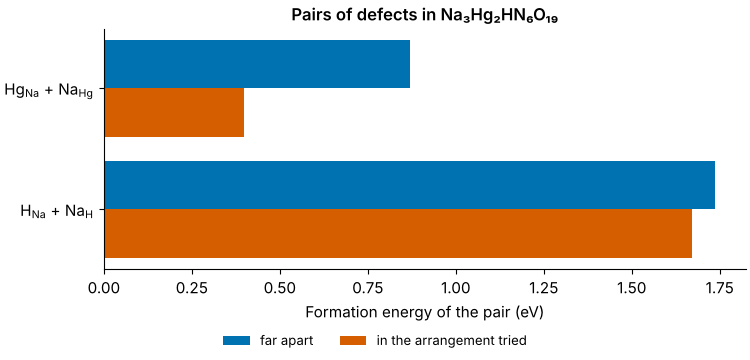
Each neutral pair's formation energy with its two defects far apart, and with the second on the nearest site of its kind to the first one's chosen site, which needn't be the closest pair in the crystal. The difference is their binding energy. A subscript is the site.

One arrangement of each pair was tried: the first defect on its chosen site, and the second on the nearest to that, which needn't be its own best. Another may bind more strongly.
